# Thermoelectric transport: Ta3Al5Te12N2, polymorph S16

The bands are VASP's, in r²SCAN, with a Hubbard U where the polymorph has one.

The nominal charges in Ta3Al5Te12N2 are Ta +5, Al +3, Te -2 and N -3.

## Thermoelectric transport in Ta3Al5Te12N2 (S16)

The values are those of state S16, which stands for the polymorph. The bands, and any rates of scattering, are those of the calculation of the carriers.

### From the bands alone

The Seebeck coefficient S is the mean entropy that a carrier takes with it, over its charge. It depends on how the time between collisions changes with energy, and not on its size, so with few carriers, all of one kind, the bands nearly settle it. Rigid bands are filled to each doping. Two simple models show how much it hangs on the scattering: one time for all carriers, and a rate in proportion to the density of states, as sound waves give. σ/τ is the conductivity for each second of that one time. A mean S is tr(σS)/tr σ, in which each direction counts by its conductivity, so off-diagonal terms can put it outside the three entries shown. The second model's rate can turn the sign of S, which is that model's doing and no prediction. Where heat excites about as many carriers as the doping gives, electrons and holes cancel in S, which then hangs on the gap and on the ratio of their times.

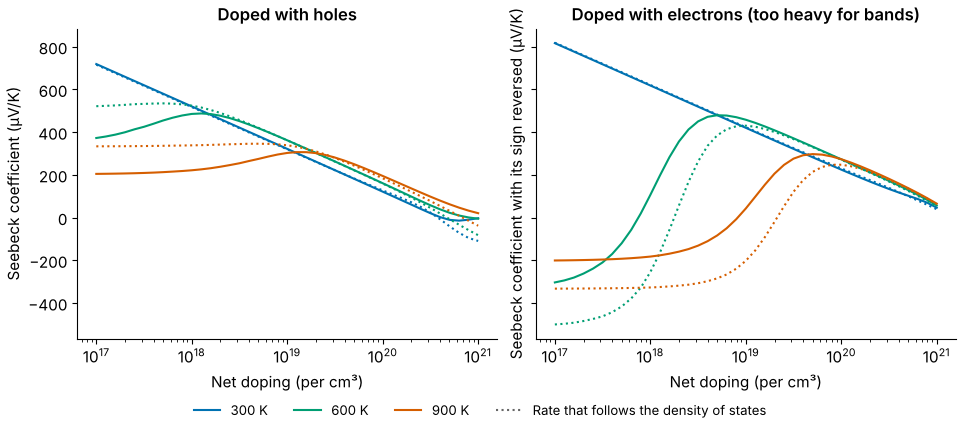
The Seebeck coefficient of Ta3Al5Te12N2 (S16) from its bands alone, for grains side by side. Solid lines give every carrier the same time between collisions, and dotted ones a rate of scattering in proportion to the density of states. Where the carriers are too heavy for bands, the values are only formal.

With holes, BoltzTraP2's sums give the following, with S in μV/K:

| T (K) | Net doping per cm³ | Fermi level into the band (eV) | S xx | S yy | S zz | Mean S | Mean S in the second model | σ/τ (S/(m s)) |
| --- | --- | --- | --- | --- | --- | --- | --- | --- |
| 300 | 10¹⁷ | −0.169 | +721 | +683 | +772 | +719 | +716 | 3.58×10¹⁵ |
| 300 | 3×10¹⁷ | −0.140 | +626 | +588 | +677 | +624 | +621 | 1.08×10¹⁶ |
| 300 | 10¹⁸ | −0.109 | +522 | +484 | +573 | +521 | +518 | 3.58×10¹⁶ |
| 300 | 3×10¹⁸ | −0.080 | +427 | +389 | +479 | +426 | +423 | 1.07×10¹⁷ |
| 300 | 10¹⁹ | −0.048 | +324 | +283 | +376 | +322 | +320 | 3.55×10¹⁷ |
| 300 | 3×10¹⁹ | −0.016 | +228 | +184 | +283 | +227 | +226 | 1.04×10¹⁸ |
| 300 | 10²⁰ | +0.029 | +124 | +63 | +182 | +122 | +128 | 3.18×10¹⁸ |
| 300 | 3×10²⁰ | +0.107 | +25 | −21 | +175 | +25 | +30 | 6.90×10¹⁸ |
| 300 | 10²¹ | +0.259 | −30 | +84 | +88 | −3 | −109 | 6.10×10¹⁸ |
| 600 | 10¹⁷ | −0.288 | +395 | −24 | +326 | +373 | +522 | 1.82×10¹⁶ |
| 600 | 3×10¹⁷ | −0.278 | +439 | +80 | +424 | +422 | +532 | 2.08×10¹⁶ |
| 600 | 10¹⁸ | −0.248 | +492 | +312 | +597 | +485 | +524 | 3.38×10¹⁶ |
| 600 | 3×10¹⁸ | −0.199 | +456 | +404 | +630 | +455 | +461 | 8.25×10¹⁶ |
| 600 | 10¹⁹ | −0.137 | +362 | +336 | +550 | +362 | +362 | 2.65×10¹⁷ |
| 600 | 3×10¹⁹ | −0.077 | +267 | +246 | +459 | +267 | +267 | 7.74×10¹⁷ |
| 600 | 10²⁰ | −0.003 | +160 | +148 | +359 | +161 | +159 | 2.37×10¹⁸ |
| 600 | 3×10²⁰ | +0.089 | +58 | +116 | +266 | +62 | +51 | 5.29×10¹⁸ |
| 600 | 10²¹ | +0.230 | −27 | +103 | +116 | −5 | −82 | 6.31×10¹⁸ |
| 900 | 10¹⁷ | −0.283 | +219 | −83 | +386 | +205 | +334 | 1.57×10¹⁷ |
| 900 | 3×10¹⁷ | −0.282 | +223 | −77 | +390 | +209 | +335 | 1.58×10¹⁷ |
| 900 | 10¹⁸ | −0.278 | +235 | −56 | +403 | +222 | +338 | 1.63×10¹⁷ |
| 900 | 3×10¹⁸ | −0.266 | +263 | +3 | +435 | +252 | +344 | 1.79×10¹⁷ |
| 900 | 10¹⁹ | −0.228 | +306 | +165 | +484 | +303 | +339 | 2.56×10¹⁷ |
| 900 | 3×10¹⁹ | −0.159 | +282 | +272 | +463 | +284 | +283 | 5.58×10¹⁷ |
| 900 | 10²⁰ | −0.061 | +191 | +229 | +371 | +195 | +184 | 1.63×10¹⁸ |
| 900 | 3×10²⁰ | +0.047 | +95 | +173 | +268 | +103 | +82 | 3.79×10¹⁸ |
| 900 | 10²¹ | +0.195 | +4 | +116 | +139 | +21 | −38 | 5.81×10¹⁸ |

With four different tenths of the k-points left out of the fit, the mean S at 300 K and 10¹⁹ holes per cm³ is +321.7, +322.5, +321.6 and +321.8.

With electrons, which are too heavy for band transport, so that these are formal values, BoltzTraP2's sums give the following, with S in μV/K:

| T (K) | Net doping per cm³ | Fermi level into the band (eV) | S xx | S yy | S zz | Mean S | Mean S in the second model | σ/τ (S/(m s)) |
| --- | --- | --- | --- | --- | --- | --- | --- | --- |
| 300 | 10¹⁷ | −0.200 | −822 | −796 | −796 | −817 | −819 | 8.69×10¹⁴ |
| 300 | 3×10¹⁷ | −0.172 | −727 | −701 | −701 | −722 | −725 | 2.61×10¹⁵ |
| 300 | 10¹⁸ | −0.141 | −624 | −597 | −597 | −619 | −621 | 8.68×10¹⁵ |
| 300 | 3×10¹⁸ | −0.112 | −529 | −503 | −503 | −524 | −527 | 2.60×10¹⁶ |
| 300 | 10¹⁹ | −0.081 | −425 | −399 | −399 | −420 | −423 | 8.63×10¹⁶ |
| 300 | 3×10¹⁹ | −0.051 | −331 | −304 | −304 | −326 | −330 | 2.55×10¹⁷ |
| 300 | 10²⁰ | −0.017 | −230 | −199 | −199 | −225 | −230 | 8.12×10¹⁷ |
| 300 | 3×10²⁰ | +0.023 | −145 | −104 | −104 | −138 | −143 | 2.19×10¹⁸ |
| 300 | 10²¹ | +0.110 | −48 | −42 | −9 | −47 | −39 | 6.78×10¹⁸ |
| 600 | 10¹⁷ | −0.348 | +331 | −133 | +209 | +303 | +500 | 1.63×10¹⁶ |
| 600 | 3×10¹⁷ | −0.338 | +250 | −234 | +84 | +217 | +465 | 1.50×10¹⁶ |
| 600 | 10¹⁸ | −0.308 | −68 | −447 | −258 | −106 | +255 | 1.42×10¹⁶ |
| 600 | 3×10¹⁸ | −0.260 | −431 | −523 | −475 | −443 | −242 | 2.36×10¹⁶ |
| 600 | 10¹⁹ | −0.199 | −460 | −452 | −440 | −458 | −430 | 6.98×10¹⁶ |
| 600 | 3×10¹⁹ | −0.141 | −379 | −360 | −352 | −376 | −371 | 2.06×10¹⁷ |
| 600 | 10²⁰ | −0.075 | −276 | −257 | −249 | −273 | −271 | 6.74×10¹⁷ |
| 600 | 3×10²⁰ | −0.007 | −179 | −165 | −154 | −177 | −174 | 1.93×10¹⁸ |
| 600 | 10²¹ | +0.103 | −55 | −73 | −60 | −57 | −52 | 5.32×10¹⁸ |
| 900 | 10¹⁷ | −0.362 | +215 | −89 | +382 | +201 | +333 | 1.56×10¹⁷ |
| 900 | 3×10¹⁷ | −0.361 | +212 | −95 | +377 | +197 | +331 | 1.55×10¹⁷ |
| 900 | 10¹⁸ | −0.356 | +199 | −115 | +362 | +182 | +327 | 1.51×10¹⁷ |
| 900 | 3×10¹⁸ | −0.345 | +154 | −169 | +311 | +135 | +309 | 1.42×10¹⁷ |
| 900 | 10¹⁹ | −0.308 | −20 | −296 | +104 | −43 | +202 | 1.35×10¹⁷ |
| 900 | 3×10¹⁹ | −0.240 | −260 | −351 | −212 | −270 | −106 | 2.03×10¹⁷ |
| 900 | 10²⁰ | −0.146 | −273 | −281 | −262 | −274 | −248 | 5.67×10¹⁷ |
| 900 | 3×10²⁰ | −0.049 | −186 | −189 | −185 | −186 | −181 | 1.59×10¹⁸ |
| 900 | 10²¹ | +0.090 | −63 | −82 | −89 | −65 | −63 | 4.21×10¹⁸ |

With four different tenths of the k-points left out of the fit, the mean S at 300 K and 10¹⁹ electrons per cm³ is −422.4, −420.9, −420.3 and −420.6.

### Limits

The error bar on a Seebeck coefficient from the bands alone is its largest change when a tenth of the k-points is left out of the fit. That covers the sampling alone, and not the functional or the model. Along [0 1 0] and (0.00, 0.01, 1.00) the holes' mass is over 3, so their motion that way would be by hopping, and band transport's values along it aren't to be believed. Spin–orbit coupling is left out of S16, though heavy elements make up much of a band edge in the run that relaxed the cell, so that side's mass is uncertain. No power factor is given. The least direct gap is under 0.5 eV in the r²SCAN+rVV10 run that relaxed the cell, so the lightest mass is probably too small. The electrons are so heavy that they may hop, and the Seebeck coefficient of a band then doesn't apply. The bands are taken as rigid, and as they are at 0 K. Whether the crystal can be doped so far, or survives these temperatures, isn't decided here.
